# The statistical mechanics of USb3Ir2

USb3Ir2 is treated as an alloy, with no charges. This works out the orderings within each of its polymorphs, which polymorph is lowest at each temperature, and whether it would split into other compounds. These energies come from the open learned potential PET-OMat (pet-omat-s v1.0.0), an open potential that learned PBE, not from DFT, and are for static structures at zero pressure. Heights are in meV per atom above the lowest state that the search found. A structure is given by its space group, its conventional cell in Å and degrees, and one atom of each site, with its Wyckoff position and fractional coordinates. Wave vectors and meshes refer to the primitive cell that was calculated, which isn't always the one printed. An atom's neighbours are those within 1.2 times the distance of its nearest, with each distance scaled by the two atoms' covalent radii, and any within the sum of those radii.

## Exchanges

The energy in eV to exchange two atoms and relax, from the cheapest to the dearest exchange tried:
In S1, in a cell of 48 atoms: Sb with Ir, 2.65 to 3.80; Sb with U, 1.46 to 1.75; Ir with U, 2.14 to 5.62.
In S2, in a cell of 48 atoms: Sb with Ir, 1.18 to 3.93; Sb with U, 0.16 to 1.61; Ir with U, 1.31 to 4.17.
In S5, in a cell of 30 atoms: Sb with Ir, 2.25 to 3.63; Sb with U, 0.96 to 1.46; Ir with U, 1.85 to 4.63.
In S7, in a cell of 36 atoms: Sb with Ir, 1.55 to 3.70; Sb with U, 1.10 to 1.74; Ir with U, 2.37 to 4.51.
In S9, in a cell of 48 atoms: Sb with Ir, 2.42 to 3.86; Sb with U, 0.69 to 1.64; Ir with U, 3.06 to 4.81.
In S14, in a cell of 30 atoms: Sb with Ir, 2.70 to 3.71; Sb with U, 1.04 to 1.49; Ir with U, 1.87 to 4.90.
In S17, in a cell of 36 atoms: Sb with Ir, 2.67 to 3.40; Sb with U, 1.09 to 1.71; Ir with U, 1.68 to 4.61.
In S24, in a cell of 36 atoms: Sb with Ir, 1.73 to 4.16; Sb with U, 1.34 to 1.94; Ir with U, 2.44 to 3.61.
In S25, in a cell of 48 atoms: Sb with Ir, 2.56 to 3.97; Sb with U, 0.90 to 1.36; Ir with U, 1.43 to 4.42.
In S26, in a cell of 36 atoms: Sb with Ir, 2.01 to 3.67; Sb with U, 0.73 to 1.68; Ir with U, 2.26 to 4.69.
In S27, in a cell of 48 atoms: Sb with Ir, 2.22 to 3.61; Sb with U, 0.73 to 1.49; Ir with U, -2.28 to 4.57.
In S29, in a cell of 48 atoms: Sb with Ir, 2.17 to 3.81; Sb with U, -0.78 to 1.98; Ir with U, -0.46 to 4.32.

## Framework F1

Framework F1 was taken from state S2. In its cell of 48 atoms, Sb and U share sites, which gives 10518300 arrangements. With the shared sites taken as alike it has space group P1, and 1 symmetry operations map the cell on itself. 587 distinct ones were relaxed. A lattice cluster expansion proposed most of them, by importance sampling, but every energy is the potential's own. In 324 the atoms left the framework as they relaxed.

At 300 K, kT = 0.02585 eV. For F1, the 10 largest terms g exp(−ΔE/kT), with ΔE in eV for the cell of 48 atoms above its lowest ordering, and g the number of arrangements that an ordering stands for:
1 × exp(−0.0000/0.02585) = 1
1 × exp(−1.3886/0.02585) = 4.698e-24
1 × exp(−1.3923/0.02585) = 4.079e-24
1 × exp(−1.3925/0.02585) = 4.049e-24
1 × exp(−1.3986/0.02585) = 3.199e-24
1 × exp(−1.3995/0.02585) = 3.082e-24
1 × exp(−1.4028/0.02585) = 2.721e-24
1 × exp(−1.4064/0.02585) = 2.368e-24
1 × exp(−1.4065/0.02585) = 2.355e-24
1 × exp(−1.4100/0.02585) = 2.06e-24
The other 577 orderings add 0.
Z = 1, so F = −kT ln Z = 0.0000 eV for the cell, or 0.00 meV/atom. The mean ΔE is 0.0000 eV, so S = ln Z + ⟨ΔE⟩/kT = 0.000 + 0.000 = 0.000 k for the cell, against ln 10518300 = 16.169 k for a random arrangement.

At 900 K, kT = 0.07756 eV. For F1, the 10 largest terms g exp(−ΔE/kT), with ΔE in eV for the cell of 48 atoms above its lowest ordering, and g the number of arrangements that an ordering stands for:
1 × exp(−0.0000/0.07756) = 1
5.824 × exp(−1.4768/0.07756) = 3.129e-08
16.03 × exp(−1.5958/0.07756) = 1.858e-08
1 × exp(−1.3886/0.07756) = 1.675e-08
1 × exp(−1.3923/0.07756) = 1.598e-08
1 × exp(−1.3925/0.07756) = 1.594e-08
2.94 × exp(−1.4766/0.07756) = 1.585e-08
1 × exp(−1.3986/0.07756) = 1.473e-08
1 × exp(−1.3995/0.07756) = 1.455e-08
1 × exp(−1.4028/0.07756) = 1.396e-08
The other 577 orderings add 2.577e-07.
Z = 1, so F = −kT ln Z = 0.0000 eV for the cell, or 0.00 meV/atom. The mean ΔE is 0.0000 eV, so S = ln Z + ⟨ΔE⟩/kT = 0.000 + 0.000 = 0.000 k for the cell, against ln 10518300 = 16.169 k for a random arrangement.

For F1 against temperature: the mean energy and the free energy of the arrangements (meV/atom above the lowest state, without vibrations), their entropy and heat capacity (k per atom), the lowest ordering's share, and the Warren–Cowley parameters of nearest shared sites (Sb-U), which are negative where unlike neighbours are commoner than by chance. Where the atoms' sizes differ much, that shell can miss the longer bonds, and since the parameters are normalised by the overall composition they can then pass their usual bounds. An ordering's symmetry copies count as arrangements here. A random arrangement's entropy is 0.337 k per atom.
100 K: E -1.1, F -1.1, S 0.000, C 0.000, lowest 100%, α -0.45
200 K: E -1.1, F -1.1, S 0.000, C 0.000, lowest 100%, α -0.45
300 K: E -1.1, F -1.1, S 0.000, C 0.000, lowest 100%, α -0.45
450 K: E -1.1, F -1.1, S 0.000, C 0.000, lowest 100%, α -0.45
600 K: E -1.1, F -1.1, S 0.000, C 0.000, lowest 100%, α -0.45
750 K: E -1.1, F -1.1, S 0.000, C 0.000, lowest 100%, α -0.45
900 K: E -1.1, F -1.1, S 0.000, C 0.000, lowest 100%, α -0.45
1050 K: E -1.1, F -1.1, S 0.000, C 0.000, lowest 100%, α -0.45
1200 K: E -1.1, F -1.1, S 0.000, C 0.000, lowest 100%, α -0.45
1500 K: E -1.1, F -1.1, S 0.000, C 0.003, lowest 100%, α -0.45
1800 K: E -0.9, F -1.1, S 0.001, C 0.013, lowest 99%, α -0.45

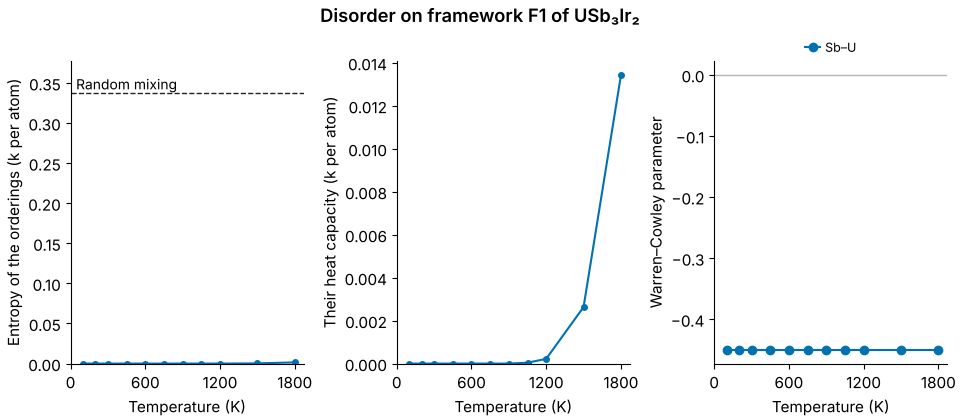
The orderings of framework F1 in equilibrium, without vibrations. Their entropy is 0.000 k per atom at 300 K and 0.000 at 900 K, against 0.337 for random mixing. A negative Warren–Cowley parameter means that unlike neighbours are commoner than by chance.

The lowest ordering of F1:
P1; a 7.278, b 9.171, c 15.886, α 90.0, β 90.0, γ 90.0
U 0.235 0.475 0.495
U 0.486 0.974 0.662
U 0.986 0.474 0.829
U 0.235 0.975 0.996
U 0.735 0.974 0.996
U 0.486 0.474 0.162
U 0.987 0.974 0.329
U 0.735 0.474 0.496
Sb 0.167 0.844 0.538
Sb 0.666 0.343 0.953
Sb 0.304 0.222 0.832
Sb 0.305 0.106 0.454
Sb 0.805 0.096 0.790
Sb 0.667 0.226 0.332
Sb 0.166 0.853 0.790
Sb 0.305 0.596 0.701
Sb 0.666 0.727 0.832
Sb 0.305 0.606 0.954
Sb 0.666 0.352 0.701
Sb 0.804 0.105 0.537
Sb 0.166 0.227 0.659
Sb 0.667 0.842 0.453
Sb 0.305 0.721 0.332
Sb 0.167 0.344 0.037
Sb 0.806 0.595 0.290
Sb 0.805 0.221 0.159
Sb 0.166 0.352 0.290
Sb 0.305 0.096 0.201
Sb 0.805 0.722 0.659
Sb 0.667 0.852 0.202
Sb 0.805 0.605 0.037
Sb 0.167 0.727 0.159
Ir 0.985 0.748 0.920
Ir 0.985 0.474 0.647
Ir 0.486 0.250 0.570
Ir 0.986 0.199 0.921
Ir 0.486 0.699 0.570
Ir 0.485 0.974 0.846
Ir 0.986 0.974 0.662
Ir 0.485 0.474 0.829
Ir 0.986 0.248 0.420
Ir 0.986 0.974 0.146
Ir 0.487 0.748 0.071
Ir 0.987 0.698 0.421
Ir 0.485 0.199 0.070
Ir 0.486 0.474 0.345
Ir 0.986 0.474 0.162
Ir 0.486 0.974 0.329
U has 9 or 14 neighbours at 2.90–3.64 Å (uncounted ones from 3.63); Sb has 7 neighbours at 2.63–3.77 Å (uncounted ones from 3.44); Ir has 7 or 8 neighbours at 2.63–3.65 Å.
Volume 22.09 Å³/atom. Energy -1.1 meV/atom.

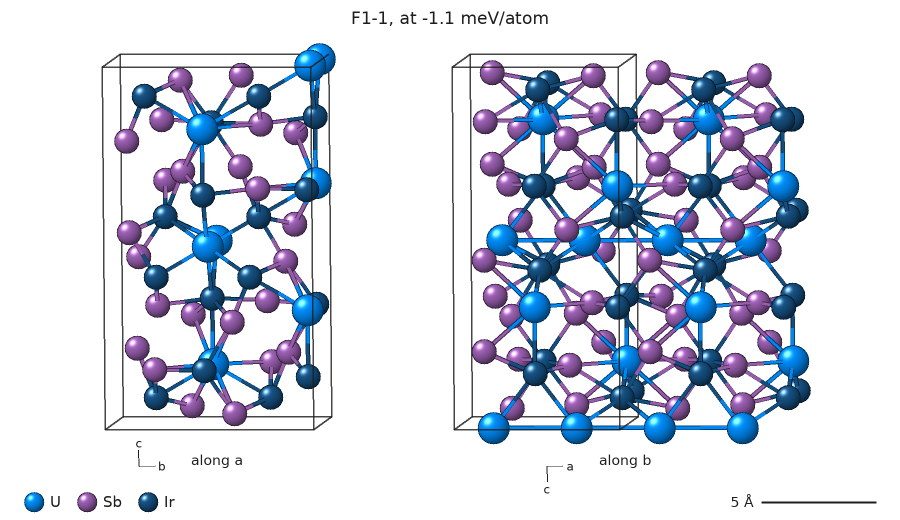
F1-1, at -1.1 meV/atom, seen along a (left) and along b (right), with its conventional cell outlined.

The special quasirandom structure of F1, relaxed:
P1; a 7.273, b 9.344, c 16.084, α 91.0, β 91.4, γ 91.1
U 0.239 0.005 0.477
U 0.229 0.953 0.020
U 0.074 0.994 0.679
U 0.413 0.765 0.570
U 0.912 0.337 0.959
U 0.248 0.288 0.833
U 0.264 0.562 0.961
U 0.894 0.777 0.898
Sb 0.481 0.465 0.492
Sb 0.826 0.824 0.466
Sb 0.559 0.968 0.327
Sb 0.059 0.450 0.161
Sb 0.325 0.274 0.041
Sb 0.672 0.222 0.182
Sb 0.692 0.084 0.544
Sb 0.176 0.074 0.218
Sb 0.347 0.256 0.647
Sb 0.821 0.829 0.189
Sb 0.685 0.585 0.286
Sb 0.325 0.720 0.163
Sb 0.679 0.576 0.047
Sb 0.315 0.332 0.302
Sb 0.843 0.223 0.353
Sb 0.684 0.014 0.012
Sb 0.602 0.508 0.835
Sb 0.742 0.759 0.699
Sb 0.206 0.627 0.720
Sb 0.851 0.380 0.677
Sb 0.742 0.137 0.789
Sb 0.076 0.484 0.494
Sb 0.178 0.719 0.330
Sb 0.352 0.891 0.815
Ir 0.021 0.694 0.060
Ir 0.006 0.470 0.328
Ir 0.500 0.204 0.422
Ir 0.965 0.188 0.090
Ir 0.498 0.727 0.411
Ir 0.496 0.971 0.158
Ir 0.993 0.962 0.344
Ir 0.462 0.456 0.164
Ir 0.026 0.201 0.568
Ir 0.057 0.041 0.860
Ir 0.529 0.754 0.930
Ir 0.043 0.746 0.586
Ir 0.570 0.248 0.918
Ir 0.522 0.515 0.665
Ir 0.985 0.508 0.829
Ir 0.497 0.995 0.675
U has 6 to 12 neighbours at 2.57–3.83 Å (uncounted ones from 3.36); Sb has 4 to 9 neighbours at 2.59–3.90 Å (uncounted ones from 3.14); Ir has 4 to 8 neighbours at 2.57–3.70 Å (uncounted ones from 2.81).
Volume 22.76 Å³/atom. Energy +126.8 meV/atom.

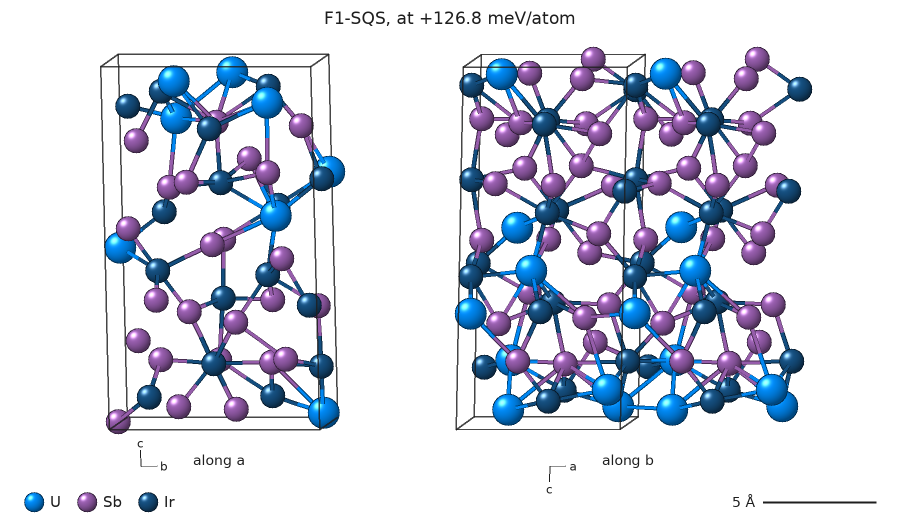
F1-SQS, at +126.8 meV/atom, seen along a (left) and along b (right), with its conventional cell outlined.

## Competing phases

35 phases of these elements were relaxed in the same potential. They are known or predicted structures, some with an element swapped. The lowest mixture of them with the composition USb3Ir2, by shares of the atoms, with formation energies in eV per atom:
0.0417 of UIr3 (Pm-3m), -0.6637
0.5208 of U3Sb4Ir3 (I-43d), -0.4827
0.4375 of Sb2Ir (P21/c), -0.3537
The mixture's formation energy is -0.4338 and that of the lowest state of USb3Ir2 is -0.3629 eV per atom, so the crystal lies 70.9 meV/atom above the mixture at 0 K, without zero-point energy. At 0 K in this potential, USb3Ir2 is unstable against decomposition into UIr3, U3Sb4Ir3 and Sb2Ir. A competing phase that the list lacks would raise that height.

Other phases, with the space group that each started in, its formation energy in eV per atom and its height in meV per atom above that mixture's plane:
Sb3Ir (Im-3) -0.309, +6
Sb2Ir (Pnnm) -0.324, +30
UIr (Fd-3m) -0.617, +53
UIr2 (Fd-3m) -0.603, +62
USb2 (P4/nmm) -0.266, +96
U4Sb5 (P63/mcm) -0.308, +108
UIr (Cmcm) -0.526, +144
UIr (P21) -0.519, +151
UIr (P21/c) -0.519, +151
U3Sb4 (I-43d) -0.254, +154
UIr4 (Imma) -0.463, +199
Sb (R-3m) 0.000, +202
U2Ir (C2/m) -0.451, +224
SbIr (P63/mmc) -0.176, +253
U5Sb4 (P63/mcm) -0.215, +254
Sb (Pm-3m) 0.057, +258
Sb (Pmma) 0.057, +258
USb (C2/m) -0.183, +260
USb (Fm-3m) -0.175, +267
U5Ir4 (Pnma) -0.385, +287
U2Ir (C2/m) -0.369, +305
U5Ir3 (I4/mcm) -0.365, +308
U4Sb3 (I-43d) -0.125, +352
U3Ir (Pmmn) -0.300, +376
U3Ir (P21/m) -0.251, +425
Ir (Fm-3m) 0.000, +657
U (Cmcm) 0.000, +683
Ir (P63/mmc) 0.081, +738
U (Pnma) 0.058, +741
U (P42/mnm) 0.141, +824
U (P42nm) 0.142, +825
Ir (Pmma) 1.611, +2268

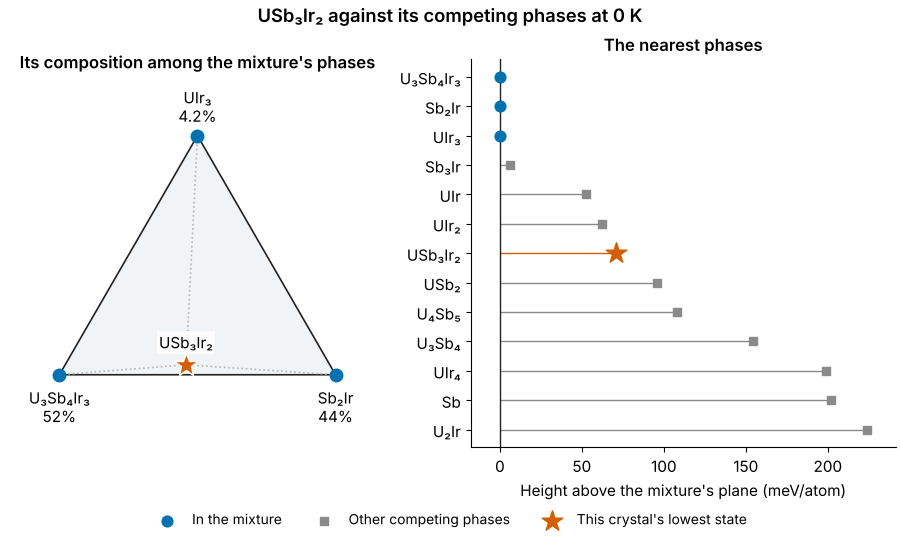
At 0 K the lowest state of USb3Ir2 lies 70.9 meV/atom above the lowest mixture of the competing phases that were tried, which by shares of the atoms is 52% U3Sb4Ir3, 44% Sb2Ir and 4.2% UIr3. On the right, the lowest form of each nearby phase is set against a plane through the mixture's energies.

## The polymorphs against temperature

A polymorph is one ordered structure, or one framework with all its orderings, and states of nearly the same structure count as one. Its free energy is its static energy, with the free energy of its own orderings if it has any, plus harmonic vibrations, which for a framework are interpolated between those of up to three orderings. The symmetry copies of a framework's lowest ordering don't count as entropy in it, though some may remain where its symmetry wasn't found. Polymorphs don't mix: at each temperature the crystal takes the one of lowest free energy. The harmonic estimate flatters floppy frameworks, above all when hot, and knows nothing of melting. Orderings are worked out for only a few frameworks at most, so any other polymorph has no entropy of mixing, and its free energy is an upper bound.

The polymorphs in order of free energy at 300 K, with the space group (at a tolerance of its own, so it can differ from the other tables') and the volume in Å³/atom of the lowest state, and the energy in meV per atom above the products: static, and then the free energy at 100, 300, 600 and 900 K:
F1, Cc, 22.09: +69.8; +68.5, +66.1, +62.6, +59.0 (orderings of one framework)
S5, Pm, 23.51: +100.5; +97.7, +94.0, +88.0, +81.8
S7, P-421m, 22.77: +102.0; +98.7, +94.3, +87.0, +79.7
S25, P-1, 23.50: +109.5; +106.5, +102.6, +96.1, +89.5
S26, Pm, 23.47: +114.1; +110.8, +106.5, +99.5, +92.4
S24, P2/m, 23.68: +108.8; +108.3, +107.7, +106.8, +105.9
S33, P1, 23.41: +119.7; +116.3, +111.6, +104.0, +96.3
S27, P1, 22.37: +116.8; +115.0, +112.2, +107.8, +103.4
S34, P2, 22.43: +119.9; +117.8, +114.5, +109.3, +104.2
S29, P1, 22.48: +118.9; +117.3, +114.5, +110.3, +106.1
S38, C2/c, 23.31: +122.1; +119.4, +115.7, +109.6, +103.4
S36, C2, 22.48: +121.5; +119.6, +116.5, +111.7, +106.9
S46, P21, 22.46: +125.3; +121.6, +116.5, +108.3, +99.9
S31, R3, 22.56: +119.1; +118.3, +116.5, +114.0, +111.5
S35, P1, 22.52: +120.8; +119.2, +116.6, +112.5, +108.4
S61, Pc, 23.46: +129.4; +124.3, +116.6, +104.5, +92.2 (vibrations borrowed from the most alike state; soft modes, so its free energy is rough)
S47, P1, 22.76: +125.4; +122.2, +117.8, +110.5, +103.2 (vibrations borrowed from the most alike state)
S49, P21/m, 24.25: +126.0; +122.7, +118.2, +110.8, +103.4
S52, Cm, 22.96: +127.2; +123.5, +118.3, +109.9, +101.5

Would USb3Ir2 split into other compounds? At each temperature in K, its lowest polymorph, that polymorph's free energy in meV per atom above the products', so that it splits where this is positive, and the reaction:
0 (static): S1, +70.9; 16 USb3Ir2 → UIr3 + 5 U3Sb4Ir3 + 14 Sb2Ir
100: F1, +68.5; 16 USb3Ir2 → UIr3 + 5 U3Sb4Ir3 + 14 Sb2Ir
200: F1, +67.3; 16 USb3Ir2 → UIr3 + 5 U3Sb4Ir3 + 14 Sb2Ir
300: F1, +66.1; 16 USb3Ir2 → UIr3 + 5 U3Sb4Ir3 + 14 Sb2Ir
450: F1, +64.3; 16 USb3Ir2 → UIr3 + 5 U3Sb4Ir3 + 14 Sb2Ir
600: F1, +62.6; 16 USb3Ir2 → UIr3 + 5 U3Sb4Ir3 + 14 Sb2Ir
750: F1, +60.8; 16 USb3Ir2 → UIr3 + 5 U3Sb4Ir3 + 14 Sb2Ir
900: F1, +59.0; 16 USb3Ir2 → UIr3 + 5 U3Sb4Ir3 + 14 Sb2Ir

In this potential, at 100, 200, 300, 450, 600, 750 and 900 K USb3Ir2 is unstable, and would split into Sb2Ir, U3Sb4Ir3 and UIr3. The products are the lowest mixture of the competing phases at each temperature, as ordered harmonic solids or ideal gases at 1 bar. There are no liquids, so a temperature at which a gas appears is rough. They form no solid solutions, which flatters a hot crystal. Nothing here says how fast it would split.

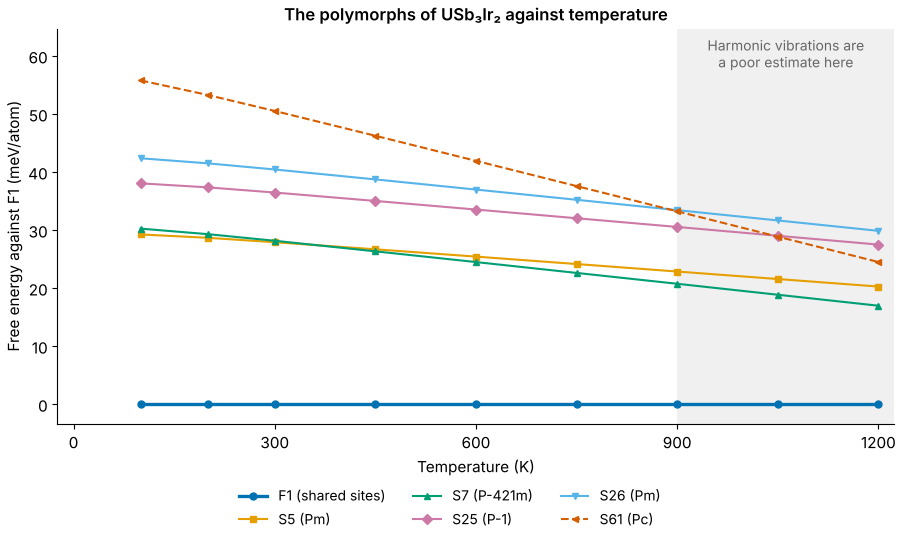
The free energies of the 6 polymorphs that come nearest to the lowest at some temperature up to 900 K, each with harmonic vibrations and any orderings of its own. The lowest is F1 from 100 to 900 K. The next is S5 at 300 K, 27.9 meV/atom higher, and S7 at 900 K, 20.7 meV/atom higher. Dashed lines are rough: S61 owes much to soft modes, where the harmonic estimate is poor, and S61 has a like state's vibrations.

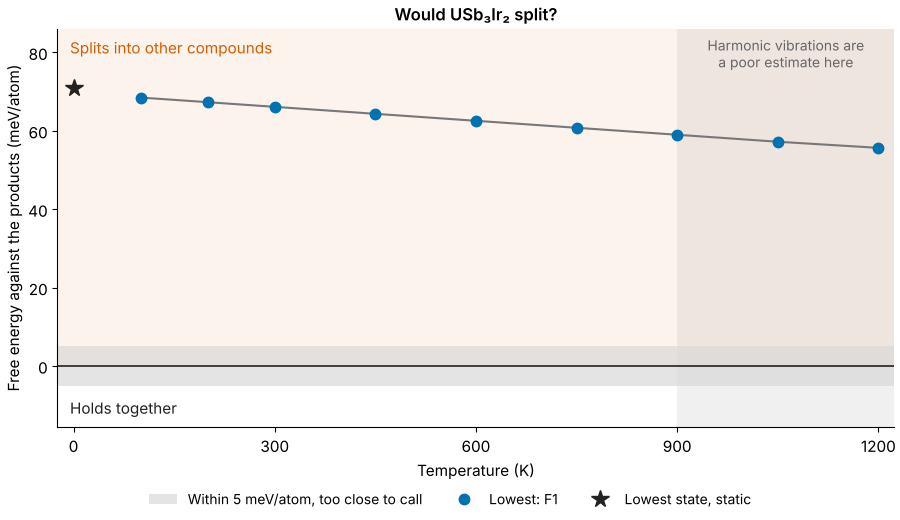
The free energy of the lowest polymorph against the lowest products at each temperature, in the learned potential with harmonic vibrations on both sides. It lies at +66.1 meV/atom at 300 K and +59.0 at 900 K. The products are Sb2Ir, U3Sb4Ir3 and UIr3 at 300 K, and the same at 900 K. By 1200 K they are Sb3Ir, U3Sb4Ir3 and UIr3. They form no solid solutions, and nothing is allowed to melt.
